# Permittivity and Born charges: MgHg2B12O21, polymorph F1

The nominal charges in MgHg2B12O21 are Mg +2, Hg +2, B +3 and O -2.

The state of this polymorph that was run is F1-1.

## The electrons' response

A steady field polarises the electrons while the nuclei stay where they are. Density-functional perturbation theory gives that response, local fields included, here in r²SCAN in our DFT code, starting from a mesh of 4×3×3 k-points. The cell is the one that was relaxed for the vibrations, in r²SCAN+rVV10, and the axes are its Cartesian ones. The gap in this run is 2.77 eV.

It returned the following, as our script lays it out, with the sites numbered from 0 in the order B1, B2, B3, B4, B5, B6, B7, B8, B9, B10, B11, B12, O1, O2, O3, O4, O5, O6, O7, O8, O9, O10, O11, O12, O13, O14, O15, O16, O17, O18, O19, O20, O21, Mg1, Hg1, Hg2.

```
  ε∞ (high-frequency dielectric tensor):
        2.859860     0.009194     0.040719
        0.009194     2.998296     0.148251
        0.040719     0.148251     2.728188
  Born effective charges Z* (e; rows j = field, columns β = displacement):
    site 0:
          2.592383     0.054041     0.601800
         -0.488182     2.985818     0.587451
          0.149314     0.731224     1.572251
    site 1:
          2.778567    -0.421790    -1.075281
         -0.276443     1.902511     0.671660
         -0.512001     0.469949     1.531024
    site 2:
          2.379458     0.030396     0.407955
         -0.059733     2.731128    -0.131660
          0.373991    -0.206236     2.390039
    site 3:
          2.705512     0.442231    -0.389813
         -0.025703     2.600250     0.006710
         -0.157628     0.125789     2.015658
    site 4:
          1.967234     0.747029     0.604431
          1.153376     2.820126    -0.136902
          0.876492    -0.134676     2.133241
    site 5:
          2.270524    -0.815601     0.280826
         -0.377127     2.085481     1.094070
          1.070953     0.602176     2.432575
    site 6:
          2.082507     0.351239     0.909771
          0.207701     2.664713    -0.529501
          1.039417     0.005168     1.793485
    site 7:
          2.322009    -0.241236     0.075136
         -0.027423     2.558947     0.357405
         -0.072127    -0.305382     2.995247
    site 8:
          1.910755     0.213468     1.110443
          0.470443     2.422945    -0.205856
          0.899212    -0.424664     1.984432
    site 9:
          2.390755     0.094996    -0.711375
          0.144841     2.364370    -0.275675
         -0.910869    -0.369978     1.558691
    site 10:
          2.044748    -0.437403    -0.841004
         -0.284892     2.676396     0.116934
         -0.903695     0.282190     1.637285
    site 11:
          2.449736     0.151274     0.881613
          0.097386     2.640590    -0.362065
          0.965658     0.031900     1.482617
    site 12:
         -1.979186    -0.516748     0.437787
         -0.551116    -1.847194    -0.019505
          0.086602    -0.078244    -1.104396
    site 13:
         -1.828480    -0.075599    -0.501556
          0.013088    -1.687019     0.319801
         -0.414100     0.349921    -1.815046
    site 14:
         -1.727022     0.059045    -0.296747
         -0.057923    -1.255500    -0.747034
         -0.437545    -0.364616    -2.163491
    site 15:
         -2.286756    -0.041429     0.245188
          0.187511    -1.267185    -0.492725
          0.107404    -0.424268    -1.262707
    site 16:
         -1.836765     0.006159    -0.956356
         -0.134191    -1.835910     0.065296
         -0.788636     0.112340    -1.248413
    site 17:
         -1.899486     0.290103     0.757990
          0.249356    -1.363306    -0.019339
          0.776504     0.004153    -1.276184
    site 18:
         -2.066523    -0.468589    -0.929167
         -0.407708    -1.294873    -0.073689
         -1.111752    -0.229073    -1.354367
    site 19:
         -1.738832     0.662268     0.602591
          0.620413    -1.832336    -0.427978
          0.770841    -0.369467    -1.462473
    site 20:
         -1.287896    -0.772039    -0.284280
         -0.850239    -2.671482    -0.536861
         -0.286280    -0.624068    -1.120984
    site 21:
         -1.489449     0.746707     0.087387
          0.850881    -2.044312    -0.766737
          0.026045    -0.740418    -1.409007
    site 22:
         -1.193850     0.281836     0.214131
          0.271123    -2.267543    -0.078946
          0.262109    -0.085786    -1.015442
    site 23:
         -1.564467    -0.174528    -0.442044
         -0.177157    -2.208456     0.027127
         -0.454847    -0.150150    -1.068024
    site 24:
         -1.515215     0.139056    -0.283601
          0.110999    -2.109713     0.567743
         -0.178731     0.467527    -1.195450
    site 25:
         -1.522207    -0.388268     0.388520
         -0.377942    -1.905367     0.495627
          0.427164     0.504191    -1.333350
    site 26:
         -1.222264    -0.427031    -0.131802
         -0.507161    -2.076973     0.364065
         -0.161045     0.381308    -1.393736
    site 27:
         -0.903139     0.050511    -0.450294
          0.189536    -2.161606     0.001516
         -0.451613    -0.144548    -1.982421
    site 28:
         -1.445490    -0.588516    -0.634259
         -0.749585    -1.784053    -0.154234
         -0.865339    -0.288043    -1.452917
    site 29:
         -1.948532     0.771024    -0.235137
          0.707615    -1.848667     0.159670
         -0.402863     0.428348    -1.415629
    site 30:
         -1.553365    -0.036779    -0.965508
         -0.075695    -1.653783     0.049354
         -0.802008     0.153143    -1.804386
    site 31:
         -1.997966    -0.149145     0.928529
          0.006905    -1.502174    -0.051674
          0.877310     0.174494    -1.559238
    site 32:
         -1.986700     0.452243     0.419725
          0.340635    -1.606446    -0.671078
          0.394015    -0.548444    -1.581596
    site 33:
          2.195088     0.043196     0.168843
         -0.050202     2.395020     0.174523
         -0.025702     0.025000     1.985966
    site 34:
          2.069463    -0.124430    -0.098962
         -0.195409     2.527906     0.263101
         -0.062737     0.496195     2.224192
    site 35:
          2.834849     0.092311     0.104519
          0.052022     2.847696     0.359406
         -0.103513     0.143043     2.282553
  Z* charge neutrality: 0.01330596 e pre-enforcement
  ε∞ is read to err by 0.000103, Z* by 0.000529 e
```

This build chooses its own k-points for the field. Its relative estimates, times the values, put the error of ε∞ at 0.000103 and that of the charges at 0.000529 e.

The principal values of the electronic permittivity ε∞ are 2.657, 2.862 and 3.067, with a mean of 2.862. Their square roots, 1.630, 1.692 and 1.751, are the refractive indices well below the gap and above the vibrations.

## Born charges

A Born charge Z*(αβ) is the dipole along α that appears for each Å that the atom moves along β, which is also the force along β in a field along α. The charges have to sum to zero over the cell. Our DFT code's raw ones missed that by 0.013 e, which it took off itself. The printed tensors come to the following in e, for one atom of each site:

| Site | Atoms | Mean | Principal values of the symmetric part |
| --- | --- | --- | --- |
| B1 | 1 | 2.383 | 1.18 2.72 3.25 |
| B2 | 1 | 2.071 | 0.98 1.85 3.39 |
| B3 | 1 | 2.500 | 1.98 2.63 2.89 |
| B4 | 1 | 2.440 | 1.89 2.52 2.91 |
| B5 | 1 | 2.307 | 0.94 2.48 3.51 |
| B6 | 1 | 2.263 | 0.84 2.78 3.17 |
| B7 | 1 | 2.180 | 0.87 2.74 2.93 |
| B8 | 1 | 2.625 | 2.26 2.62 3.00 |
| B9 | 1 | 2.106 | 0.81 2.56 2.95 |
| B10 | 1 | 2.105 | 1.03 2.28 3.00 |
| B11 | 1 | 2.119 | 0.94 2.30 3.12 |
| B12 | 1 | 2.191 | 0.90 2.66 3.01 |
| O1 | 1 | -1.644 | -2.47 -1.48 -0.98 |
| O2 | 1 | -1.777 | -2.36 -1.77 -1.21 |
| O3 | 1 | -1.715 | -2.56 -1.63 -0.96 |
| O4 | 1 | -1.606 | -2.34 -1.67 -0.80 |
| O5 | 1 | -1.640 | -2.46 -1.85 -0.61 |
| O6 | 1 | -1.513 | -2.46 -1.35 -0.73 |
| O7 | 1 | -1.572 | -2.91 -1.20 -0.60 |
| O8 | 1 | -1.678 | -2.85 -1.30 -0.88 |
| O9 | 1 | -1.693 | -3.24 -0.93 -0.90 |
| O10 | 1 | -1.648 | -2.91 -1.39 -0.64 |
| O11 | 1 | -1.492 | -2.35 -1.28 -0.84 |
| O12 | 1 | -1.614 | -2.28 -1.76 -0.80 |
| O13 | 1 | -1.607 | -2.39 -1.51 -0.92 |
| O14 | 1 | -1.587 | -2.50 -1.30 -0.96 |
| O15 | 1 | -1.564 | -2.37 -1.47 -0.85 |
| O16 | 1 | -1.682 | -2.19 -2.13 -0.73 |
| O17 | 1 | -1.561 | -2.67 -1.42 -0.59 |
| O18 | 1 | -1.738 | -2.78 -1.28 -1.16 |
| O19 | 1 | -1.671 | -2.57 -1.67 -0.77 |
| O20 | 1 | -1.686 | -2.72 -1.49 -0.85 |
| O21 | 1 | -1.725 | -2.67 -1.52 -0.98 |
| Mg1 | 1 | 2.192 | 1.94 2.21 2.42 |
| Hg1 | 1 | 2.274 | 1.96 2.03 2.83 |
| Hg2 | 1 | 2.655 | 2.19 2.80 2.98 |

The mean Born charges are +2.27 on B (nominally +3), -1.64 on O (nominally -2), +2.19 on Mg (nominally +2) and +2.46 on Hg (nominally +2). A Born charge differs from the ion's own charge because electrons shift along the bonds as their lengths change. The nominal charges are only those assumed for the formula, and needn't be the ions' own.

## The lattice's part

In a slow field the ions move too, along the modes that were calculated for the vibrations at Γ. A mode with the mass-weighted eigenvector e has the dipole p(α) = Σ Z*(αβ) e(β)/√m, summed over the atoms, and adds 4π(e²/4πε₀) p(α) p(β)/(V ω²) to the permittivity, where e²/4πε₀ = 14.400 eV Å.

For the mode that adds most, at 56 cm⁻¹ (A), |p|² is 0.02425 e²/amu, ω² is 0.01169 eV/Å²/amu and V is 380.56 Å³. So it adds 4π × 14.400 × 0.02425/(380.56 × 0.01169) = 0.986 to the trace, or 0.329 to the mean. All the real modes that carry a dipole follow.

| cm⁻¹ | Symmetry | Dipole p (e/√amu) | Δε xx | yy | zz | yz | xz | xy | Mean |
| --- | --- | --- | --- | --- | --- | --- | --- | --- | --- |
| 51.7 | A | -0.0180 -0.0336 0.0464 | 0.016 | 0.055 | 0.104 | -0.075 | -0.040 | 0.029 | 0.058 |
| 56.4 | A | -0.0947 0.0327 -0.1192 | 0.365 | 0.043 | 0.578 | -0.158 | 0.459 | -0.126 | 0.329 |
| 69.1 | A | 0.0318 0.0437 -0.1291 | 0.027 | 0.052 | 0.450 | -0.152 | -0.111 | 0.038 | 0.176 |
| 77.5 | A | -0.1225 0.0036 -0.1404 | 0.323 | 0.000 | 0.424 | -0.011 | 0.370 | -0.009 | 0.249 |
| 82.7 | A | 0.1355 0.0909 -0.0801 | 0.347 | 0.156 | 0.121 | -0.138 | -0.205 | 0.233 | 0.208 |
| 89.5 | A | -0.0330 0.0876 0.0742 | 0.018 | 0.124 | 0.089 | 0.105 | -0.040 | -0.047 | 0.077 |
| 100.2 | A | -0.0914 0.0862 0.0458 | 0.108 | 0.096 | 0.027 | 0.051 | -0.054 | -0.102 | 0.077 |
| 101.9 | A | -0.0869 0.0203 0.0904 | 0.094 | 0.005 | 0.102 | 0.023 | -0.098 | -0.022 | 0.067 |
| 126.0 | A | -0.0263 0.1091 0.0861 | 0.006 | 0.097 | 0.060 | 0.076 | -0.018 | -0.023 | 0.054 |
| 133.5 | A | 0.0673 -0.0583 -0.0111 | 0.033 | 0.025 | 0.001 | 0.005 | -0.005 | -0.028 | 0.019 |
| 134.7 | A | -0.0212 0.0154 -0.0511 | 0.003 | 0.002 | 0.019 | -0.006 | 0.008 | -0.002 | 0.008 |
| 139.2 | A | 0.0133 -0.0561 0.0238 | 0.001 | 0.021 | 0.004 | -0.009 | 0.002 | -0.005 | 0.009 |
| 151.7 | A | -0.0554 -0.1896 0.0641 | 0.017 | 0.202 | 0.023 | -0.068 | -0.020 | 0.059 | 0.081 |
| 158.8 | A | -0.0248 -0.0024 0.0437 | 0.003 | 0.000 | 0.010 | -0.001 | -0.006 | 0.000 | 0.004 |
| 172.6 | A | 0.0844 -0.0220 0.0275 | 0.031 | 0.002 | 0.003 | -0.003 | 0.010 | -0.008 | 0.012 |
| 183.1 | A | 0.0345 0.0749 0.0290 | 0.005 | 0.022 | 0.003 | 0.008 | 0.004 | 0.010 | 0.010 |
| 188.1 | A | -0.1035 -0.0075 0.0046 | 0.039 | 0.000 | 0.000 | 0.000 | -0.002 | 0.003 | 0.013 |
| 193.6 | A | 0.2299 0.0754 -0.0327 | 0.182 | 0.020 | 0.004 | -0.009 | -0.026 | 0.060 | 0.069 |
| 196.5 | A | 0.0796 0.0102 -0.0753 | 0.021 | 0.000 | 0.019 | -0.003 | -0.020 | 0.003 | 0.014 |
| 213.6 | A | 0.0196 0.0634 0.0008 | 0.001 | 0.011 | 0.000 | 0.000 | 0.000 | 0.004 | 0.004 |
| 221.1 | A | 0.1196 -0.0481 0.0848 | 0.038 | 0.006 | 0.019 | -0.011 | 0.027 | -0.015 | 0.021 |
| 235.0 | A | -0.0094 0.0360 0.0441 | 0.000 | 0.003 | 0.005 | 0.004 | -0.001 | -0.001 | 0.003 |
| 239.1 | A | -0.0623 0.0317 -0.0240 | 0.009 | 0.002 | 0.001 | -0.002 | 0.003 | -0.004 | 0.004 |
| 246.2 | A | 0.0493 -0.1302 -0.1990 | 0.005 | 0.036 | 0.084 | 0.055 | -0.021 | -0.014 | 0.042 |
| 267.1 | A | -0.1881 0.1871 0.0150 | 0.064 | 0.063 | 0.000 | 0.005 | -0.005 | -0.064 | 0.043 |
| 279.3 | A | -0.0459 -0.4245 0.0770 | 0.003 | 0.299 | 0.010 | -0.054 | -0.006 | 0.032 | 0.104 |
| 286.2 | A | -0.0464 0.1345 -0.1516 | 0.003 | 0.029 | 0.036 | -0.032 | 0.011 | -0.010 | 0.023 |
| 301.5 | A | -0.0137 0.2430 -0.1716 | 0.000 | 0.084 | 0.042 | -0.059 | 0.003 | -0.005 | 0.042 |
| 311.1 | A | -0.2093 0.0069 0.1141 | 0.059 | 0.000 | 0.017 | 0.001 | -0.032 | -0.002 | 0.025 |
| 320.4 | A | 0.0265 -0.1530 0.0045 | 0.001 | 0.029 | 0.000 | -0.001 | 0.000 | -0.005 | 0.010 |
| 330.7 | A | 0.1793 -0.0326 0.0973 | 0.038 | 0.001 | 0.011 | -0.004 | 0.021 | -0.007 | 0.017 |
| 348.0 | A | -0.0717 0.0543 0.0175 | 0.005 | 0.003 | 0.000 | 0.001 | -0.001 | -0.004 | 0.003 |
| 349.3 | A | -0.0051 -0.0081 0.0225 | 0.000 | 0.000 | 0.001 | 0.000 | 0.000 | 0.000 | 0.000 |
| 354.3 | A | -0.0720 -0.0149 -0.0756 | 0.005 | 0.000 | 0.006 | 0.001 | 0.006 | 0.001 | 0.004 |
| 376.9 | A | -0.2570 0.1455 0.1304 | 0.060 | 0.019 | 0.015 | 0.017 | -0.031 | -0.034 | 0.032 |
| 393.3 | A | 0.2027 0.2587 0.2117 | 0.034 | 0.056 | 0.037 | 0.046 | 0.036 | 0.044 | 0.043 |
| 407.1 | A | 0.1085 -0.1629 -0.1630 | 0.009 | 0.021 | 0.021 | 0.021 | -0.014 | -0.014 | 0.017 |
| 420.6 | A | 0.1896 0.0177 -0.2097 | 0.026 | 0.000 | 0.032 | -0.003 | -0.029 | 0.002 | 0.020 |
| 425.3 | A | 0.0796 0.0588 0.0691 | 0.005 | 0.002 | 0.003 | 0.003 | 0.004 | 0.003 | 0.003 |
| 429.1 | A | 0.0052 -0.0085 0.1319 | 0.000 | 0.000 | 0.012 | -0.001 | 0.000 | 0.000 | 0.004 |
| 457.9 | A | 0.1553 0.1592 0.2919 | 0.015 | 0.016 | 0.053 | 0.029 | 0.028 | 0.015 | 0.028 |
| 465.6 | A | -0.0904 -0.0425 -0.1806 | 0.005 | 0.001 | 0.019 | 0.005 | 0.010 | 0.002 | 0.008 |
| 480.0 | A | -0.0426 0.0478 -0.0462 | 0.001 | 0.001 | 0.001 | -0.001 | 0.001 | -0.001 | 0.001 |
| 497.0 | A | -0.0407 -0.1395 0.0128 | 0.001 | 0.010 | 0.000 | -0.001 | 0.000 | 0.003 | 0.004 |
| 505.6 | A | -0.0392 -0.1031 0.3232 | 0.001 | 0.005 | 0.053 | -0.017 | -0.006 | 0.002 | 0.020 |
| 523.2 | A | -0.0068 -0.3473 -0.0402 | 0.000 | 0.057 | 0.001 | 0.007 | 0.000 | 0.001 | 0.019 |
| 527.8 | A | -0.0631 -0.0278 -0.0575 | 0.002 | 0.000 | 0.002 | 0.001 | 0.002 | 0.001 | 0.001 |
| 550.3 | A | -0.1109 0.1737 0.0869 | 0.005 | 0.013 | 0.003 | 0.006 | -0.004 | -0.008 | 0.007 |
| 564.0 | A | -0.1455 0.1414 -0.1506 | 0.009 | 0.008 | 0.009 | -0.009 | 0.009 | -0.008 | 0.009 |
| 574.2 | A | 0.1793 -0.1994 0.0023 | 0.013 | 0.016 | 0.000 | 0.000 | 0.000 | -0.014 | 0.009 |
| 594.6 | A | 0.2807 -0.0147 -0.1839 | 0.029 | 0.000 | 0.012 | 0.001 | -0.019 | -0.002 | 0.014 |
| 599.9 | A | -0.2680 0.1106 -0.0392 | 0.026 | 0.004 | 0.001 | -0.002 | 0.004 | -0.011 | 0.010 |
| 608.9 | A | 0.0101 -0.2083 -0.0987 | 0.000 | 0.015 | 0.003 | 0.007 | 0.000 | -0.001 | 0.006 |
| 622.5 | A | -0.1852 -0.3309 -0.2944 | 0.011 | 0.037 | 0.029 | 0.033 | 0.018 | 0.020 | 0.026 |
| 637.6 | A | -0.0149 0.0077 0.0374 | 0.000 | 0.000 | 0.000 | 0.000 | 0.000 | 0.000 | 0.000 |
| 647.0 | A | -0.1394 -0.0551 -0.2956 | 0.006 | 0.001 | 0.027 | 0.005 | 0.013 | 0.002 | 0.011 |
| 653.2 | A | 0.0520 0.2878 0.0239 | 0.001 | 0.025 | 0.000 | 0.002 | 0.000 | 0.005 | 0.009 |
| 663.7 | A | 0.3722 -0.1702 0.0578 | 0.041 | 0.008 | 0.001 | -0.003 | 0.006 | -0.019 | 0.017 |
| 668.3 | A | -0.1218 -0.0103 -0.0101 | 0.004 | 0.000 | 0.000 | 0.000 | 0.000 | 0.000 | 0.001 |
| 676.3 | A | -0.3939 -0.1397 -0.2541 | 0.044 | 0.006 | 0.018 | 0.010 | 0.028 | 0.016 | 0.023 |
| 680.2 | A | 0.0610 0.2893 0.7385 | 0.001 | 0.023 | 0.152 | 0.060 | 0.013 | 0.005 | 0.059 |
| 688.6 | A | -0.0757 0.2943 -0.1790 | 0.002 | 0.024 | 0.009 | -0.014 | 0.004 | -0.006 | 0.011 |
| 702.9 | A | -0.2176 0.0024 0.2139 | 0.012 | 0.000 | 0.012 | 0.000 | -0.012 | 0.000 | 0.008 |
| 708.3 | A | -0.0059 0.2370 0.5497 | 0.000 | 0.014 | 0.078 | 0.034 | -0.001 | 0.000 | 0.031 |
| 723.0 | A | 0.2676 0.3171 -0.1589 | 0.018 | 0.025 | 0.006 | -0.012 | -0.011 | 0.021 | 0.016 |
| 725.6 | A | 0.3130 -0.0815 -0.0539 | 0.024 | 0.002 | 0.001 | 0.001 | -0.004 | -0.006 | 0.009 |
| 739.4 | A | 0.0932 -0.0761 -0.3418 | 0.002 | 0.001 | 0.028 | 0.006 | -0.008 | -0.002 | 0.010 |
| 763.8 | A | 0.1190 0.0574 -0.0854 | 0.003 | 0.001 | 0.002 | -0.001 | -0.002 | 0.002 | 0.002 |
| 775.4 | A | -0.0739 0.0162 -0.0153 | 0.001 | 0.000 | 0.000 | 0.000 | 0.000 | 0.000 | 0.000 |
| 806.3 | A | -0.0327 0.0028 0.7885 | 0.000 | 0.000 | 0.124 | 0.000 | -0.005 | 0.000 | 0.041 |
| 827.1 | A | -0.1093 -0.2102 0.3530 | 0.002 | 0.008 | 0.024 | -0.014 | -0.007 | 0.004 | 0.011 |
| 831.5 | A | -0.2024 -0.2963 0.0679 | 0.008 | 0.016 | 0.001 | -0.004 | -0.003 | 0.011 | 0.008 |
| 856.5 | A | 0.1032 -0.6691 0.0663 | 0.002 | 0.079 | 0.001 | -0.008 | 0.001 | -0.012 | 0.027 |
| 875.4 | A | -0.2118 0.2070 0.2181 | 0.008 | 0.007 | 0.008 | 0.008 | -0.008 | -0.007 | 0.008 |
| 897.9 | A | -1.1001 0.1778 -0.5130 | 0.194 | 0.005 | 0.042 | -0.015 | 0.091 | -0.031 | 0.080 |
| 914.2 | A | -0.4676 0.1489 -0.2384 | 0.034 | 0.003 | 0.009 | -0.005 | 0.017 | -0.011 | 0.015 |
| 921.0 | A | 0.3163 0.0961 0.6461 | 0.015 | 0.001 | 0.064 | 0.009 | 0.031 | 0.005 | 0.027 |
| 930.7 | A | 0.5241 0.4033 -0.2305 | 0.041 | 0.024 | 0.008 | -0.014 | -0.018 | 0.032 | 0.024 |
| 959.0 | A | 0.4467 0.1325 -0.3875 | 0.028 | 0.002 | 0.021 | -0.007 | -0.024 | 0.008 | 0.017 |
| 1001.6 | A | -0.2775 0.3647 -0.3925 | 0.010 | 0.017 | 0.020 | -0.018 | 0.014 | -0.013 | 0.016 |
| 1012.8 | A | 0.4613 -0.4659 -0.3768 | 0.027 | 0.027 | 0.018 | 0.022 | -0.022 | -0.027 | 0.024 |
| 1042.5 | A | -0.4818 0.6578 0.0743 | 0.028 | 0.051 | 0.001 | 0.006 | -0.004 | -0.038 | 0.027 |
| 1073.3 | A | 0.3627 -0.1915 -0.3120 | 0.015 | 0.004 | 0.011 | 0.007 | -0.013 | -0.008 | 0.010 |
| 1087.2 | A | -0.8669 -0.9510 -0.1698 | 0.082 | 0.099 | 0.003 | 0.018 | 0.016 | 0.090 | 0.061 |
| 1098.6 | A | 0.2360 0.2321 -0.2583 | 0.006 | 0.006 | 0.007 | -0.006 | -0.007 | 0.006 | 0.006 |
| 1134.3 | A | 1.0569 -0.6330 -0.1645 | 0.112 | 0.040 | 0.003 | 0.010 | -0.017 | -0.067 | 0.052 |
| 1163.0 | A | -0.2895 -1.0436 0.4109 | 0.008 | 0.104 | 0.016 | -0.041 | -0.011 | 0.029 | 0.043 |
| 1174.0 | A | 0.6782 -0.2656 0.3443 | 0.043 | 0.007 | 0.011 | -0.009 | 0.022 | -0.017 | 0.020 |
| 1241.0 | A | -0.0903 -1.3545 -0.8354 | 0.001 | 0.154 | 0.059 | 0.095 | 0.006 | 0.010 | 0.071 |
| 1273.2 | A | 1.4851 0.1081 0.7276 | 0.176 | 0.001 | 0.042 | 0.006 | 0.086 | 0.013 | 0.073 |
| 1278.4 | A | 0.3834 0.2640 -0.1782 | 0.012 | 0.006 | 0.003 | -0.004 | -0.005 | 0.008 | 0.007 |
| 1311.2 | A | -0.0300 0.1179 0.4501 | 0.000 | 0.001 | 0.015 | 0.004 | -0.001 | 0.000 | 0.005 |
| 1322.6 | A | 0.4651 -0.0539 -0.7056 | 0.016 | 0.000 | 0.037 | 0.003 | -0.024 | -0.002 | 0.018 |
| 1339.7 | A | 0.2023 0.9022 0.6397 | 0.003 | 0.059 | 0.029 | 0.042 | 0.009 | 0.013 | 0.030 |
| 1348.7 | A | 1.2091 -0.8736 -0.1350 | 0.104 | 0.054 | 0.001 | 0.008 | -0.012 | -0.075 | 0.053 |
| 1371.2 | A | -0.2767 -0.5442 0.2083 | 0.005 | 0.020 | 0.003 | -0.008 | -0.004 | 0.010 | 0.010 |
| 1381.9 | A | 0.3933 0.2768 0.5255 | 0.010 | 0.005 | 0.019 | 0.010 | 0.014 | 0.007 | 0.011 |
| 1395.6 | A | -0.5523 -0.1591 -0.6742 | 0.020 | 0.002 | 0.030 | 0.007 | 0.025 | 0.006 | 0.017 |
| 1402.4 | A | -0.2765 0.1150 0.6184 | 0.005 | 0.001 | 0.025 | 0.005 | -0.011 | -0.002 | 0.010 |
| 1406.6 | A | 0.0760 0.0957 0.3730 | 0.000 | 0.001 | 0.009 | 0.002 | 0.002 | 0.000 | 0.003 |
| 1428.2 | A | -0.2589 -0.4169 -0.0878 | 0.004 | 0.011 | 0.000 | 0.002 | 0.001 | 0.007 | 0.005 |
| 1445.1 | A | -0.0309 -0.2064 -0.3253 | 0.000 | 0.003 | 0.007 | 0.004 | 0.001 | 0.000 | 0.003 |
| 1464.3 | A | -0.1672 -0.1627 -0.1607 | 0.002 | 0.002 | 0.002 | 0.002 | 0.002 | 0.002 | 0.002 |
| 1489.7 | A | -0.3954 -0.3539 0.2996 | 0.009 | 0.007 | 0.005 | -0.006 | -0.007 | 0.008 | 0.007 |
| 1505.3 | A | 0.1821 1.7340 -0.6346 | 0.002 | 0.172 | 0.023 | -0.063 | -0.007 | 0.018 | 0.065 |

With ε∞, the static permittivity is:

```
 6.173  -0.026   0.417
-0.026   5.901  -0.034
 0.417  -0.034   6.343
```

Its principal values are 5.83, 5.90 and 6.69, with a mean of 6.14, of which the lattice gives 53%. It is the value at fixed cell shape, harmonic and at 0 K.

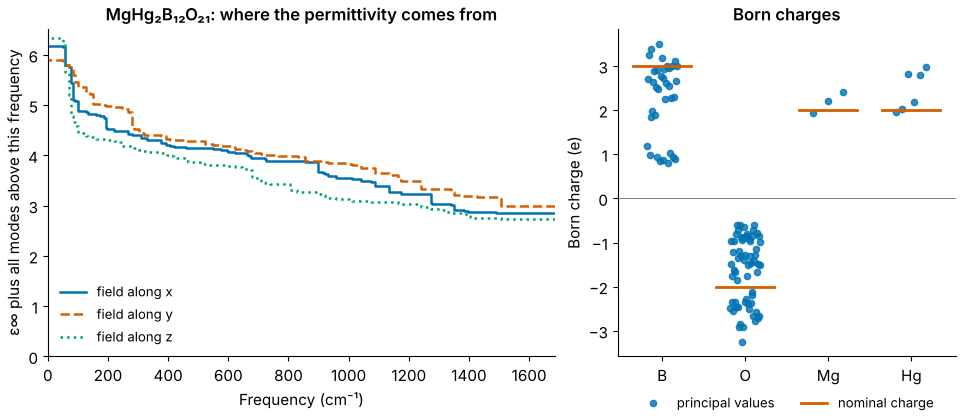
Left: the diagonal entries of the permittivity of polymorph F1 of MgHg2B12O21, as ε∞ plus what each real polar mode adds, summed from the highest mode down, so that they reach the static values at zero frequency. Right: the three principal values of the Born charge of each site, by element.

## Longitudinal modes

A long longitudinal wave of polarisation carries its own field, which stiffens it. For a wave along the unit vector q, the dynamical matrix gains 4π(e²/4πε₀) (q·p)(q·p)′/(V q·ε∞·q) between any two polar modes. The table has the polar modes' frequencies in cm⁻¹, in order, without that field and for waves along each axis. A row needn't be one mode throughout, since the field mixes them.

| No field | q along x | q along y | q along z |
| --- | --- | --- | --- |
| 51.7 | 51.8 | 51.9 | 52.0 |
| 56.4 | 57.9 | 56.6 | 58.6 |
| 69.1 | 69.3 | 69.4 | 71.3 |
| 77.5 | 78.9 | 77.5 | 80.4 |
| 82.7 | 86.0 | 83.7 | 84.8 |
| 89.5 | 89.8 | 90.5 | 91.0 |
| 100.2 | 100.8 | 101.1 | 100.4 |
| 101.9 | 103.8 | 102.0 | 103.8 |
| 126.0 | 126.1 | 127.0 | 127.0 |
| 133.5 | 134.0 | 133.8 | 133.5 |
| 134.7 | 134.8 | 134.8 | 135.1 |
| 139.2 | 139.2 | 139.4 | 139.3 |
| 151.7 | 152.0 | 154.8 | 152.1 |
| 158.8 | 158.9 | 158.8 | 159.0 |
| 172.6 | 173.1 | 172.6 | 172.6 |
| 183.1 | 183.2 | 183.5 | 183.2 |
| 188.1 | 188.5 | 188.1 | 188.1 |
| 193.6 | 195.9 | 194.0 | 193.7 |
| 196.5 | 198.8 | 196.5 | 196.9 |
| 213.6 | 213.6 | 213.8 | 213.6 |
| 221.1 | 222.2 | 221.3 | 221.6 |
| 235.0 | 235.0 | 235.1 | 235.1 |
| 239.1 | 239.3 | 239.1 | 239.1 |
| 246.2 | 246.4 | 246.9 | 248.6 |
| 267.1 | 269.0 | 268.1 | 267.1 |
| 279.3 | 279.4 | 284.7 | 279.6 |
| 286.2 | 286.3 | 289.5 | 287.3 |
| 301.5 | 301.5 | 305.8 | 303.0 |
| 311.1 | 313.0 | 311.1 | 311.9 |
| 320.4 | 320.4 | 322.0 | 320.4 |
| 330.7 | 332.2 | 330.7 | 331.1 |
| 348.0 | 348.2 | 348.1 | 348.0 |
| 349.3 | 349.3 | 349.3 | 349.3 |
| 354.3 | 354.5 | 354.3 | 354.5 |
| 376.9 | 379.3 | 377.7 | 377.5 |
| 393.3 | 395.0 | 395.9 | 394.8 |
| 407.1 | 407.6 | 408.4 | 408.1 |
| 420.6 | 422.0 | 420.6 | 422.1 |
| 425.3 | 425.7 | 425.5 | 425.5 |
| 429.1 | 429.1 | 429.1 | 429.8 |
| 457.9 | 458.7 | 458.7 | 460.4 |
| 465.6 | 465.9 | 465.6 | 467.1 |
| 480.0 | 480.0 | 480.0 | 480.1 |
| 497.0 | 497.1 | 497.5 | 497.0 |
| 505.6 | 505.7 | 505.9 | 509.0 |
| 523.2 | 523.2 | 526.5 | 523.3 |
| 527.8 | 527.9 | 527.9 | 527.9 |
| 550.3 | 550.6 | 551.1 | 550.5 |
| 564.0 | 564.5 | 564.5 | 564.6 |
| 574.2 | 574.9 | 575.3 | 574.2 |
| 594.6 | 595.9 | 594.6 | 595.3 |
| 599.9 | 602.0 | 600.1 | 599.9 |
| 608.9 | 608.9 | 609.8 | 609.1 |
| 622.5 | 623.3 | 625.0 | 624.2 |
| 637.6 | 637.6 | 637.6 | 637.6 |
| 647.0 | 647.3 | 647.0 | 648.5 |
| 653.2 | 653.3 | 654.9 | 653.2 |
| 663.7 | 665.8 | 664.4 | 663.8 |
| 668.3 | 668.7 | 668.3 | 668.3 |
| 676.3 | 679.6 | 676.5 | 676.6 |
| 680.2 | 680.8 | 681.8 | 687.3 |
| 688.6 | 688.8 | 690.9 | 691.6 |
| 702.9 | 703.9 | 702.9 | 703.4 |
| 708.3 | 708.3 | 709.6 | 717.5 |
| 723.0 | 723.8 | 725.0 | 724.4 |
| 725.6 | 728.6 | 726.3 | 725.8 |
| 739.4 | 739.7 | 739.6 | 743.5 |
| 763.8 | 764.0 | 763.8 | 764.0 |
| 775.4 | 775.5 | 775.4 | 775.4 |
| 806.3 | 806.3 | 806.3 | 818.0 |
| 827.1 | 827.2 | 827.6 | 831.1 |
| 831.5 | 832.0 | 832.8 | 833.7 |
| 856.5 | 856.6 | 863.8 | 856.6 |
| 875.4 | 875.8 | 876.5 | 876.4 |
| 897.9 | 908.2 | 898.4 | 902.1 |
| 914.2 | 917.9 | 914.5 | 914.8 |
| 921.0 | 923.8 | 921.1 | 928.6 |
| 930.7 | 939.4 | 933.3 | 936.4 |
| 959.0 | 964.1 | 959.3 | 964.0 |
| 1001.6 | 1002.6 | 1002.8 | 1004.6 |
| 1012.8 | 1016.2 | 1015.4 | 1017.8 |
| 1042.5 | 1045.7 | 1047.3 | 1042.6 |
| 1073.3 | 1074.4 | 1073.6 | 1075.3 |
| 1087.2 | 1095.4 | 1096.0 | 1087.8 |
| 1098.6 | 1100.7 | 1101.0 | 1100.0 |
| 1134.3 | 1149.8 | 1138.4 | 1134.8 |
| 1163.0 | 1164.3 | 1172.6 | 1165.4 |
| 1174.0 | 1185.3 | 1180.5 | 1176.4 |
| 1241.0 | 1241.1 | 1266.3 | 1249.3 |
| 1273.2 | 1278.0 | 1273.7 | 1277.8 |
| 1278.4 | 1302.7 | 1280.9 | 1282.7 |
| 1311.2 | 1311.2 | 1311.4 | 1313.1 |
| 1322.6 | 1325.9 | 1322.6 | 1329.1 |
| 1339.7 | 1340.0 | 1343.7 | 1347.6 |
| 1348.7 | 1369.1 | 1362.7 | 1351.1 |
| 1371.2 | 1377.1 | 1378.9 | 1371.8 |
| 1381.9 | 1388.3 | 1387.9 | 1385.0 |
| 1395.6 | 1401.2 | 1396.6 | 1398.9 |
| 1402.4 | 1406.5 | 1402.8 | 1405.6 |
| 1406.6 | 1422.9 | 1406.9 | 1425.9 |
| 1428.2 | 1441.6 | 1431.2 | 1429.8 |
| 1445.1 | 1445.4 | 1445.8 | 1450.2 |
| 1464.3 | 1466.0 | 1464.6 | 1465.3 |
| 1489.7 | 1496.6 | 1490.3 | 1491.5 |
| 1505.3 | 1507.8 | 1578.7 | 1519.8 |

The Lyddane–Sachs–Teller relation checks the bookkeeping: the product of the squared frequencies with the field, over that without it, has to equal ε(0)/ε∞ along q. Along x the product is 2.159, and 6.173/2.860 = 2.159. Along y the product is 1.968, and 5.901/2.998 = 1.968. Along z the product is 2.325, and 6.343/2.728 = 2.325.

Over all directions the highest polar vibration reaches 1583 cm⁻¹, against 1505 without the field.

## Error bars

The response was calculated again on the same structure in HSE06, from a mesh of 3×2×2, to see how much rests on the functional. That run printed:

```
  ε∞ (high-frequency dielectric tensor):
        2.732203     0.009615     0.045453
        0.009615     2.860825     0.122649
        0.045453     0.122649     2.612200
  Born effective charges Z* (e; rows j = field, columns β = displacement):
    site 0:
         2.57658    0.05240    0.59222
        -0.49848    2.96273    0.57084
         0.19241    0.72550    1.59327
    site 1:
         2.77675   -0.38251   -1.01492
        -0.25031    1.95341    0.70008
        -0.52287    0.48697    1.56710
    site 2:
         2.35938    0.01911    0.41016
        -0.04766    2.69221   -0.12205
         0.35384   -0.18374    2.35050
    site 3:
         2.68470    0.37479   -0.38021
        -0.00913    2.58119    0.00047
        -0.15118    0.12242    2.01746
    site 4:
         1.97443    0.74364    0.59488
         1.12386    2.80399   -0.14403
         0.86773   -0.14009    2.14318
    site 5:
         2.28589   -0.80415    0.29217
        -0.42387    2.11391    1.05666
         1.00538    0.59448    2.40324
    site 6:
         2.11126    0.34888    0.91639
         0.25433    2.63935   -0.45854
         1.04600   -0.01763    1.84208
    site 7:
         2.31212   -0.24083    0.07265
        -0.03344    2.56169    0.30342
        -0.07727   -0.29484    2.95066
    site 8:
         1.92663    0.19634    1.10092
         0.43523    2.40922   -0.22229
         0.88831   -0.41572    2.00138
    site 9:
         2.39269    0.10250   -0.71149
         0.12417    2.35284   -0.27050
        -0.89839   -0.35607    1.56769
    site 10:
         2.05181   -0.44363   -0.82860
        -0.28329    2.68277    0.11747
        -0.87792    0.27955    1.63576
    site 11:
         2.46515    0.17579    0.86702
         0.12352    2.62648   -0.33089
         0.97225    0.04847    1.50524
    site 12:
        -1.95474   -0.50308    0.41286
        -0.53913   -1.85597   -0.02837
         0.10504   -0.07159   -1.11852
    site 13:
        -1.81696   -0.07178   -0.50836
         0.00745   -1.67316    0.32325
        -0.42614    0.33192   -1.79869
    site 14:
        -1.74275    0.06249   -0.28829
        -0.04220   -1.28232   -0.73181
        -0.42153   -0.38398   -2.16599
    site 15:
        -2.33603   -0.05796    0.22639
         0.14135   -1.32131   -0.50801
         0.09569   -0.44373   -1.31157
    site 16:
        -1.84075   -0.00056   -0.93954
        -0.14217   -1.82002    0.05886
        -0.78663    0.11120   -1.26289
    site 17:
        -1.89879    0.28556    0.75280
         0.25032   -1.35730   -0.01726
         0.76922   -0.00298   -1.27467
    site 18:
        -2.08594   -0.46784   -0.93419
        -0.43059   -1.28555   -0.10148
        -1.11882   -0.23396   -1.37724
    site 19:
        -1.74076    0.66998    0.59474
         0.61840   -1.84321   -0.41405
         0.75854   -0.37141   -1.45119
    site 20:
        -1.28736   -0.77456   -0.27662
        -0.83818   -2.65948   -0.53303
        -0.28507   -0.62300   -1.12807
    site 21:
        -1.48999    0.74039    0.09430
         0.86277   -2.04457   -0.74488
         0.03785   -0.71148   -1.39356
    site 22:
        -1.18677    0.28060    0.20460
         0.26043   -2.25879   -0.07212
         0.25124   -0.08711   -1.01017
    site 23:
        -1.56930   -0.17017   -0.43094
        -0.18047   -2.19908    0.02191
        -0.46155   -0.15727   -1.08235
    site 24:
        -1.50628    0.15749   -0.27264
         0.11725   -2.08586    0.55883
        -0.16884    0.46225   -1.20012
    site 25:
        -1.50698   -0.38025    0.37376
        -0.36898   -1.88810    0.48307
         0.40769    0.48127   -1.31324
    site 26:
        -1.21624   -0.42211   -0.11888
        -0.49203   -2.06419    0.37736
        -0.15163    0.39371   -1.38762
    site 27:
        -0.92296    0.04871   -0.44379
         0.15484   -2.16157   -0.00472
        -0.45633   -0.11812   -1.99850
    site 28:
        -1.45888   -0.59271   -0.63256
        -0.73902   -1.75444   -0.17340
        -0.85561   -0.28842   -1.46366
    site 29:
        -1.95256    0.77004   -0.22919
         0.71749   -1.86153    0.18243
        -0.38045    0.42577   -1.39379
    site 30:
        -1.55706   -0.02576   -0.96290
        -0.06538   -1.64630    0.05350
        -0.79245    0.15672   -1.80162
    site 31:
        -1.99141   -0.14355    0.91074
         0.01804   -1.51392   -0.04479
         0.86542    0.16835   -1.56305
    site 32:
        -1.99742    0.43413    0.40298
         0.32759   -1.63270   -0.67620
         0.37401   -0.55053   -1.60264
    site 33:
         2.20317    0.04464    0.15563
        -0.03495    2.42188    0.16822
        -0.00826    0.01959    1.98507
    site 34:
         2.09236   -0.13277   -0.10784
        -0.17656    2.54429    0.26924
        -0.06453    0.49468    2.24735
    site 35:
         2.84700    0.10674    0.10575
         0.05879    2.86341    0.35283
        -0.08515    0.14882    2.28917
  Z* charge neutrality: 8.502e-6 e pre-enforcement
```

Its mean ε∞ is 2.7351, and its Born charges differ from the first run's by at most 0.071 e.

The mean of ε∞ is 2.86 ± 0.01. None of the tests changes it in these digits. With the field's response in HSE06 instead it is 2.74, which the error bar leaves out.

The mean static permittivity is 6.14 ± 0.04. Worked out again, it changes by 0.033 with every frequency raised by 0.19%, as the tests moved the first frozen mode, with its noise added in quadrature; by 0.001 with the Born charges raised by the program's estimate of their error. In quadrature those give 0.033. With the field's response in HSE06 instead it is 6.01, which the error bar leaves out.

The error bars are numerical, and rounded up. They leave out the functional's own error, which is usually the larger, and all effects of temperature.

```
Our DFT code, r²SCAN, ε∞ and the Born charges: 36 atoms (P1 at rest), 4×3×3 k-points, 500 eV, 5 s on one NVIDIA H100 GPU
Our DFT code, HSE06, ε∞ and the Born charges: 36 atoms (P1 at rest), 3×2×2 k-points, 500 eV, 45 s on one NVIDIA H100 GPU
```

## Limits

The static value is harmonic, at 0 K and fixed cell shape, and leaves out any conduction by ions or electrons.
